# Compression and biaxial strain: Nb5Ag3Cl28, polymorph S2

The nominal charges in Nb5Ag3Cl28 are Nb +5, Ag +1 and Cl -1.

## Compression and biaxial strain of Nb5Ag3Cl28, polymorph S2

The elastic constants hold for small strains. These calculations go further, to see how the crystal stiffens under pressure, which of its bonds give way, and what it would cost to hold it to a substrate. They also follow its gap.

### The set-up

The settings and the unstrained structure are those of the elastic constants: VASP with plane waves up to 600 eV and r²SCAN+rVV10, in a cell of 36 atoms with a 3×2×2 k-mesh. There is no spin polarisation or spin–orbit coupling. Normal stresses first have the finite basis's offset taken off, which the strained cells put at 0.158 GPa, with tension positive, times the unstrained volume over the cell's own. The unstrained cell keeps a stress of 0.013 -0.006 -0.002 -0.013 -0.005 -0.004 GPa, with tension positive and in the order xx, yy, zz, yz, xz, xy. All pressures, stresses and energies here are counted from the unstrained cell's. A gap is the least over the k-mesh and the two k-points at which an earlier k-mesh had its band edges, so an edge that moved elsewhere, or to another k-point that was equivalent before the strain, would be missed. The k-points are in the calculated cell's reciprocal vectors. A relaxation starts from a guess in the open learned potential PET-OMat, as far as that stays near the start, and DFT takes it to forces under 10 meV/Å, or 20 after eight points. One that doesn't get there may end by repeating its best geometry. For each point the listings have VASP's last cycle, its energy in eV and its stress, and then the largest force. The stress is in kbar, in the order xx, yy, zz, xy, yz, zx, and is positive in compression, so a tenth of the mean of the first three is a pressure in GPa. The unstrained cell's last point was:

```
DAV:  14    -0.397285334849E+03    0.30122E-08   -0.99238E-09  1680   0.271E-04
   1 F= -.39728533E+03 E0= -.39728533E+03  d E =-.382173E-40
  in kB      -1.70949    -1.51693    -1.56102     0.03811     0.12575     0.04675
```

The levels, in eV, are:

```
on the mesh  k = 0.0000 0.5000 0.5000  highest filled 1.4856  lowest empty 3.1258
on the mesh  k = 0.3333 0.5000 0.0000  highest filled 1.4461  lowest empty 3.1150
at an edge   k = 0.0000 0.5000 0.5000  highest filled 1.4857  lowest empty 3.1257
at an edge   k = 0.0000 0.5000 0.0000  highest filled 1.4825  lowest empty 3.1212
```

The gap is 3.1150 − 1.4857 = 1.6293 eV.

### Under pressure

At each pressure the cell and the atoms relax to the least enthalpy, E + PV. The cell keeps its atoms and whatever symmetry it has, so a transition that needs a larger or less symmetric one would not show. Space groups are those found within 0.01 Å.

At a target of 0.50 GPa the points were:

```
point 1
DAV:  12    -0.397257778841E+03   -0.24983E-06   -0.26594E-06  2024   0.943E-03
   1 F= -.39725778E+03 E0= -.39725778E+03  d E =-.708663E-50
  in kB       2.37310     2.63792     2.65773     0.08099     0.16961     0.04531
  largest force 9.8 meV/Å
point 2
DAV:  10    -0.397247737732E+03    0.81774E-06   -0.16837E-06  1728   0.114E-02
   1 F= -.39724774E+03 E0= -.39724774E+03  d E =-.129936E-45
  in kB       3.23265     3.43682     3.40556     0.04850     0.12620     0.02682
  largest force 4.8 meV/Å
```

The last point's cell, positions and forces are:

```
  volume of cell :      890.17
      direct lattice vectors                 reciprocal lattice vectors
     6.202718628  0.006723342 -0.000673436     0.161268508 -0.045095210 -0.000014921
    -2.995923237-10.713954688 -0.002676733     0.000101243 -0.093364624  0.000385538
    -0.016716547 -0.055347949-13.399067584    -0.000008126  0.000020918 -0.074632135

 POSITION                                       TOTAL-FORCE (eV/Angst)
 -----------------------------------------------------------------------------------
      0.73396     -8.61811     -9.45146         0.000176     -0.000097      0.000373
      5.10508     -0.99958     -4.31897        -0.000577      0.001956     -0.000239
     -0.91672    -10.04944     -5.22215         0.000363      0.000280     -0.000004
      4.00685     -0.68470     -7.68487         0.000238     -0.000637     -0.000420
      4.21645     -0.82375     -0.99750        -0.001736     -0.000011     -0.001270
     -1.17402     -9.81630    -12.21530         0.000800      0.000381     -0.000034
      0.96732     -2.59312     -6.66340         0.000218      0.000156     -0.000965
      4.28213     -3.96230     -5.68389        -0.001168     -0.000249     -0.001015
      3.76041     -3.86028    -12.31947        -0.000481     -0.000012      0.000096
      1.74344     -2.73967     -9.99999        -0.000378     -0.000253      0.000470
     -1.94849    -10.25983     -8.35477        -0.000837      0.000438      0.000642
     -1.04900     -7.25119     -7.12983        -0.000380      0.000610      0.000714
     -1.13511     -6.73417     -0.59153         0.000060      0.000105      0.001162
      0.96918     -8.30185     -2.92365         0.001635     -0.002751     -0.000003
      1.12511     -1.96998     -0.15851        -0.000039      0.000715     -0.000635
      5.35484     -0.81473    -11.22868        -0.000627      0.000258     -0.000183
      2.04801     -8.66001    -12.95599        -0.000342      0.000807      0.000300
     -2.16498     -9.94459     -1.99362        -0.000032      0.000426     -0.000725
      1.96227     -8.53699     -6.23993         0.001516      0.000412      0.001248
      4.30619     -6.66774    -10.58798         0.000065     -0.000271     -0.000151
      1.74197     -5.36940     -1.47661         0.002042     -0.000560      0.000805
      4.23399     -6.86288     -3.79868        -0.001689     -0.001302     -0.000782
      1.79464     -2.49321     -3.44395         0.002255      0.001458      0.000817
     -1.05506     -3.94220     -2.50883        -0.000629      0.000683      0.000333
      1.22517     -5.75498    -11.32233        -0.001639     -0.000098     -0.000366
      4.87420     -3.74037     -9.12831         0.000624      0.000153      0.001377
      2.18284     -5.53058     -8.16852        -0.001215     -0.000723      0.001451
      0.89289     -5.40034     -4.69329         0.001070     -0.000279     -0.001438
      3.05764     -4.71605    -10.12673         0.000089      0.000077     -0.002087
     -0.07761     -2.97799     -4.70720         0.000491     -0.000780      0.000398
     -0.08982     -6.34027     -2.58522        -0.000024      0.001514      0.000622
      3.08901    -10.64515     -0.03370         0.001340     -0.001085      0.004432
      0.01492     -9.29466     -7.17178        -0.001182     -0.000668     -0.004159
     -0.00139     -4.18153    -12.85837        -0.000342     -0.000644      0.000147
      3.15288     -8.90737    -10.22331        -0.000179     -0.000251     -0.001766
      2.94474     -0.50764    -10.32383         0.000514      0.000243      0.000855
 -----------------------------------------------------------------------------------
    total drift:                                0.001652     -0.001560      0.000541
```

The levels, in eV, are:

```
on the mesh  k = 0.0000 0.5000 0.5000  highest filled 1.7695  lowest empty 3.3932
on the mesh  k = 0.3333 0.5000 0.0000  highest filled 1.7286  lowest empty 3.3826
at an edge   k = 0.0000 0.5000 0.5000  highest filled 1.7700  lowest empty 3.3931
at an edge   k = 0.0000 0.5000 0.0000  highest filled 1.7649  lowest empty 3.3875
```

The gap is 3.3826 − 1.7700 = 1.6126 eV.

At a target of 1.50 GPa the points were:

```
point 1
DAV:  12    -0.397070114321E+03    0.16021E-06   -0.63125E-06  2584   0.862E-03
   1 F= -.39707011E+03 E0= -.39707011E+03  d E =-.148907E-13
  in kB      11.08746    11.46552    11.61282     0.14927     0.27440     0.05791
  largest force 23.7 meV/Å
point 2
DAV:  12    -0.397018848816E+03   -0.34108E-06   -0.30848E-06  1744   0.189E-02
   1 F= -.39701885E+03 E0= -.39701885E+03  d E =-.321282E-72
  in kB      13.19142    13.38774    13.38291     0.06235     0.14090     0.00338
  largest force 5.4 meV/Å
```

The last point's cell, positions and forces are:

```
  volume of cell :      852.00
      direct lattice vectors                 reciprocal lattice vectors
     6.096296835  0.008955531 -0.014399045     0.164102156 -0.045836588  0.000344850
    -2.948558400-10.556257496  0.005711904     0.000140103 -0.094769473  0.000374915
     0.013202945 -0.052377466-13.244688238    -0.000178344  0.000008961 -0.075502179

 POSITION                                       TOTAL-FORCE (eV/Angst)
 -----------------------------------------------------------------------------------
      0.72580     -8.47410     -9.33339         0.000282      0.000145      0.000470
      5.02067     -0.93504     -4.28657         0.000447      0.000225      0.001050
     -0.92251     -9.89805     -5.12001         0.002574     -0.001277     -0.003901
      3.95381     -0.69494     -7.58028        -0.001059      0.000915     -0.004201
      4.12310     -0.81087     -1.04608        -0.000601     -0.000661      0.001638
     -1.08262     -9.65403    -12.10063         0.001034     -0.001656     -0.000847
      0.98141     -2.53406     -6.60974        -0.000729      0.000364      0.000960
      4.18823     -3.89663     -5.63743         0.000391      0.000062      0.001367
      3.70538     -3.77286    -12.17589         0.000354      0.001611      0.001658
      1.68286     -2.69055     -9.88010         0.000733     -0.001410     -0.002282
     -1.94816    -10.10940     -8.22441        -0.000608      0.000496     -0.000014
     -1.03317     -7.09420     -7.02398        -0.000945     -0.001127     -0.000847
     -1.11408     -6.65330     -0.56329        -0.000520      0.002314      0.000950
      0.97198     -8.23077     -2.89296        -0.002525     -0.001379      0.000485
      1.13573     -1.95813     -0.18651        -0.000739      0.001810      0.002019
      5.29378     -0.81439    -11.12699         0.000922      0.000544      0.000601
      2.03850     -8.49503    -12.83902         0.002622     -0.000368      0.004690
     -2.10193     -9.78905     -2.01223        -0.002585     -0.001314      0.000978
      1.96214     -8.39828     -6.12768        -0.000287     -0.001404     -0.000560
     -1.81195     -6.58280    -10.44470        -0.001995      0.001691      0.000599
      1.77088     -5.30418     -1.46245         0.001014     -0.001112     -0.000692
      4.14023     -6.77007     -3.77795        -0.000305      0.003148      0.001381
      1.81497     -2.43789     -3.40093         0.000719     -0.002236      0.000544
     -1.03653     -3.87063     -2.46270         0.001730      0.001280      0.001876
      1.21253     -5.71035    -11.19583         0.002053      0.001456     -0.004463
      4.81637     -3.67406     -8.97803        -0.001771      0.000659      0.000466
      2.12286     -5.46345     -8.04192        -0.002283     -0.000695     -0.001378
      0.90853     -5.33156     -4.65922        -0.002173     -0.000564     -0.001063
      3.01299     -4.64895     -9.99144        -0.000182     -0.000799     -0.001555
     -0.06200     -2.91574     -4.65691         0.000913     -0.001161     -0.000141
     -0.07108     -6.26495     -2.55886        -0.000160      0.001505      0.000058
      3.04323    -10.48471     -0.07181         0.004171     -0.000092      0.002028
      0.01362     -9.14334     -7.06283         0.000361      0.000185     -0.003853
      0.01721     -4.14078    -12.74365        -0.001268      0.001449      0.002814
      3.11491     -8.78827    -10.15375         0.001657     -0.002417     -0.002178
      2.91157     -0.50125    -10.19238        -0.001242     -0.000187      0.001341
 -----------------------------------------------------------------------------------
    total drift:                                0.003107     -0.001583     -0.002077
```

The levels, in eV, are:

```
on the mesh  k = 0.0000 0.5000 0.5000  highest filled 2.2308  lowest empty 3.8184
on the mesh  k = 0.3333 0.5000 0.0000  highest filled 2.1802  lowest empty 3.8076
at an edge   k = 0.0000 0.5000 0.5000  highest filled 2.2306  lowest empty 3.8185
at an edge   k = 0.0000 0.5000 0.0000  highest filled 2.2236  lowest empty 3.8109
```

The gap is 3.8076 − 2.2308 = 1.5768 eV.

At a target of 3.00 GPa the points were:

```
point 1
DAV:  12    -0.396575752150E+03    0.31174E-06   -0.61883E-06  2688   0.838E-03
   1 F= -.39657575E+03 E0= -.39657575E+03  d E =-.276805E-66
  in kB      24.91446    25.36472    25.80207     0.24082     0.44854     0.04646
  largest force 38.8 meV/Å
point 2
DAV:  10    -0.396478504003E+03   -0.38090E-06   -0.72937E-06  2688   0.124E-02
   1 F= -.39647850E+03 E0= -.39647850E+03  d E =-.596473E-54
  in kB      28.18589    28.33282    28.27787     0.08835     0.14186     0.02600
  largest force 8.1 meV/Å
```

The last point's cell, positions and forces are:

```
  volume of cell :      812.72
      direct lattice vectors                 reciprocal lattice vectors
     5.982810245  0.009634213 -0.029219419     0.167224230 -0.046602927  0.000747942
    -2.895175188-10.388418458  0.017032326     0.000156749 -0.096304168  0.000341701
     0.045598326 -0.046344184-13.082461728    -0.000373288 -0.000021294 -0.076439439

 POSITION                                       TOTAL-FORCE (eV/Angst)
 -----------------------------------------------------------------------------------
      0.72464     -8.32097     -9.20985        -0.000016      0.000982      0.003289
      4.93150     -0.87153     -4.25273        -0.001129      0.000295      0.001867
     -0.92003     -9.73886     -5.01912         0.002007     -0.000161     -0.003340
      3.89876     -0.70523     -7.47344        -0.001581     -0.001757     -0.004357
      4.02676     -0.79779     -1.09346         0.000943      0.000674      0.000838
     -0.98156     -9.48385    -11.96905         0.000025     -0.000353     -0.001473
      1.00081     -2.47354     -6.55018        -0.001319      0.000180      0.002189
      4.09068     -3.83050     -5.58633        -0.000010     -0.000742     -0.000319
      3.65210     -3.68474    -12.02505        -0.000247      0.001036      0.004757
      1.61938     -2.64103     -9.76160         0.000932     -0.003351     -0.001316
     -1.94019     -9.95179     -8.09182        -0.001470      0.000390      0.003120
     -1.01703     -6.93020     -6.91903        -0.000816      0.000654      0.000766
     -1.09401     -6.56784     -0.53294        -0.000427      0.002285      0.000289
      0.98044     -8.14212     -2.85966        -0.002045     -0.001623      0.000841
      1.14825     -1.94339     -0.20883        -0.000726      0.001536      0.000834
      5.22147     -0.81541    -11.01935         0.001508     -0.002069     -0.002239
      2.03699     -8.31745    -12.71039         0.001162      0.000008      0.001713
     -2.03033     -9.62293     -2.02009        -0.001694     -0.001934      0.001572
      1.96488     -8.24676     -6.01569        -0.000358     -0.003831     -0.000984
     -1.72728     -6.48647    -10.29427        -0.003845      0.004786      0.002051
      1.79733     -5.22374     -1.44324         0.001204     -0.000445     -0.002567
      4.04319     -6.66655     -3.75515        -0.000006      0.002231      0.001010
      1.83550     -2.38015     -3.35281         0.001394     -0.000637      0.000152
     -1.01864     -3.79160     -2.41406        -0.000068      0.001000      0.001109
      1.20131     -5.65898    -11.06789         0.002860      0.001531     -0.002023
      4.75328     -3.60703     -8.82141        -0.001252     -0.002183     -0.000772
      2.05577     -5.38807     -7.91219        -0.001320      0.000703     -0.003897
      0.92616     -5.25479     -4.62052        -0.002459      0.000779     -0.001212
      2.96552     -4.57886     -9.85190        -0.001109     -0.000942     -0.000420
     -0.04319     -2.85172     -4.60325         0.001198     -0.002206      0.000201
     -0.05254     -6.17683     -2.52650         0.002045      0.002958      0.001487
      2.99805    -10.31554     -0.10288         0.002737      0.000106      0.007454
      0.01762     -8.98109     -6.95298         0.001176      0.000688     -0.007986
      0.03989     -4.08685    -12.61658         0.000294     -0.001521      0.002216
      3.07835     -8.66633    -10.07492         0.003538     -0.002211     -0.006906
      2.87428     -0.49757    -10.04928        -0.001128      0.003143      0.002060
 -----------------------------------------------------------------------------------
    total drift:                               -0.000662      0.003452     -0.001281
```

The levels, in eV, are:

```
on the mesh  k = 0.0000 0.5000 0.5000  highest filled 2.7567  lowest empty 4.3060
on the mesh  k = 0.3333 0.5000 0.0000  highest filled 2.6920  lowest empty 4.2953
at an edge   k = 0.0000 0.5000 0.5000  highest filled 2.7572  lowest empty 4.3062
at an edge   k = 0.0000 0.5000 0.0000  highest filled 2.7484  lowest empty 4.2961
```

The gap is 4.2953 − 2.7572 = 1.5381 eV.

Together, the points are:

| pressure (GPa) | volume (Å³/atom) | energy (meV/atom) | a, b, c (Å) | space group | gap (eV) | Ag–Cl (Å) | Nb–Cl (Å) |
| --- | --- | --- | --- | --- | --- | --- | --- |
| 0.000 | 25.454 | 0.00 | 6.2732, 11.2325, 13.5070 | P1 | 1.629 | 2.7171 | 2.3782 |
| 0.500 | 24.727 | 1.04 | 6.2027, 11.1249, 13.3992 | P1 | 1.613 | 2.7042 | 2.3757 |
| 1.504 | 23.667 | 7.40 | 6.0963, 10.9603, 13.2448 | P1 | 1.577 | 2.6821 | 2.3708 |
| 3.006 | 22.576 | 22.41 | 5.9829, 10.7843, 13.0826 | P1 | 1.538 | 2.6556 | 2.3642 |

By 3.01 GPa the crystal's lengths have changed by -3.92% on average, and its mean bond lengths by -2.26% for Ag–Cl and -0.59% for Nb–Cl. The columns of bonds follow the same pairs of atoms at every pressure, those that at rest are within 1.2 times an atom's nearest distance and under 1 Å longer than the sum of the covalent radii, or else under 1.1 times that sum, counting only a cation's distances to anions. No kind of bond shortens nearly as much as the cell, so the volume is lost largely by bending or from the spaces between the polyhedra.

The Birch–Murnaghan equation of third order is P = (3K/2)(x⁷ − x⁵)[1 + (3/4)(K′ − 4)(x² − 1)], with x = (V₀/V)^(1/3). With V₀ held at 25.454 Å³/atom, a fit to 4 points gives K = 15.2 ± 0.1 GPa and K′ = 8.79 ± 0.10, where the error bars are the standard errors of the fit. It returns the pressures 0.000 0.498 1.505 3.006 GPa, and misses none by more than 0.002. A single crystal under pressure has the same stress everywhere, so K should equal Reuss's bound from the elastic tensor, which is 15.0 GPa.

The parabola through the three points nearest to zero pressure gives the gap a slope of -32.6 ± 6.6 meV/GPa. Against the logarithm of the volume the slope, which is the gap's deformation potential, is +0.48 ± 0.15 eV. The error bar is the largest change as further points join the fit.

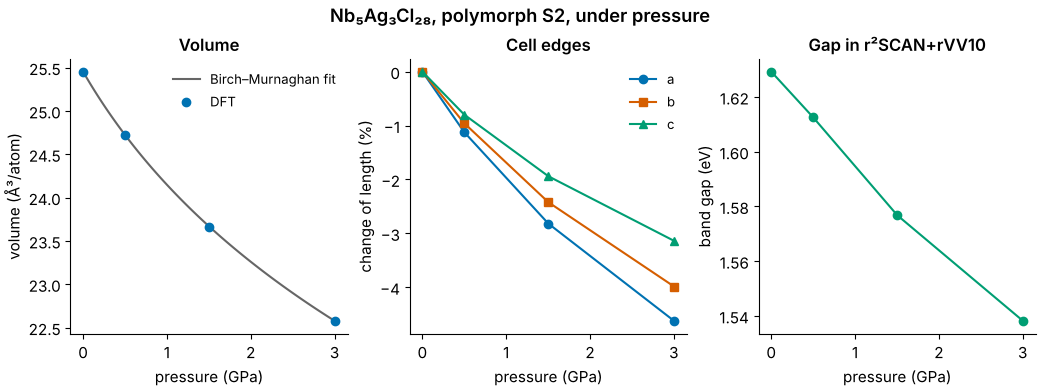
The volume of polymorph S2 against pressure (left), and the change in its cell's edges (middle) and its gap in DFT (right). That is the conventional P1 cell of these runs, whose a, b and c at rest are 6.27, 11.23 and 13.51 Å. At 3.01 GPa the volume is 11.3% smaller than at rest.

### As a strained film

The (0 0 1) planes are the lattice's most widely spaced, with the normal (0.00, 0.00, 1.00), and are the one orientation tried for a film. That plane is stretched or squeezed equally in all directions, as a substrate would hold it, with a positive misfit for a stretch, while the atoms, the thickness and the tilt of the cell's third axis relax. The cell is bulk crystal, with no surface or interface.

At a misfit of -2.0% the points were:

```
point 1
DAV:  12    -0.397222124696E+03   -0.15683E-06   -0.12564E-06  1824   0.768E-03
   1 F= -.39722212E+03 E0= -.39722212E+03  d E =-.520694E-41
  in kB       3.40924     2.41741    -2.58422     0.13773     0.28791    -0.05766
  largest force 19.1 meV/Å
point 2
DAV:  11    -0.397225759515E+03   -0.12791E-06   -0.36893E-06  2016   0.121E-02
   1 F= -.39722576E+03 E0= -.39722576E+03  d E =-.278506E-39
  in kB       4.10721     3.31573    -1.57147     0.23678     0.19761     0.04825
  largest force 12.0 meV/Å
point 3
DAV:   9    -0.397226276229E+03   -0.68174E-06   -0.34614E-06  2016   0.103E-02
   1 F= -.39722628E+03 E0= -.39722628E+03  d E =-.818634E-36
  in kB       3.96605     3.31977    -1.59223     0.13166     0.13933     0.06220
  largest force 6.6 meV/Å
```

The last point's cell, positions and forces are:

```
  volume of cell :      896.35
      direct lattice vectors                 reciprocal lattice vectors
     6.147760058  0.004732763 -0.010189799     0.162695940 -0.045526477  0.000013588
    -2.966307193-10.600542312  0.058688739     0.000072438 -0.094355737 -0.000121099
     0.006090975  0.017660982-13.757101784    -0.000120199 -0.000368807 -0.072690256

 POSITION                                       TOTAL-FORCE (eV/Angst)
 -----------------------------------------------------------------------------------
      0.75181     -8.49567     -9.61120        -0.002829      0.004203      0.000562
      5.04694     -0.94622     -4.42954         0.000824      0.001514      0.000024
     -0.92141     -9.88813     -5.35622         0.000519     -0.001851      0.000674
      3.98129     -0.65515     -7.87522        -0.000370     -0.000030     -0.006631
      4.18381     -0.82661     -1.02262        -0.001398      0.000674      0.001170
     -1.11466     -9.64415    -12.50439         0.001014     -0.000795      0.000644
      0.98058     -2.54025     -6.76507        -0.000559     -0.000489     -0.002085
      4.25056     -3.91858     -5.79859        -0.001950      0.001365     -0.000093
      3.74804     -3.76164    -12.56468        -0.001268     -0.000395     -0.000739
      1.74311     -2.63060    -10.24133         0.000436      0.000525      0.000782
     -1.93616    -10.11595     -8.50567        -0.002354      0.000767      0.000455
     -1.03233     -7.10640     -7.29713        -0.000925      0.001419      0.001755
     -1.12816     -6.63369     -0.63106         0.000067     -0.000489      0.000708
      0.98684     -8.20906     -2.97042        -0.000983     -0.001187      0.000155
      1.11859     -1.98118     -0.16252        -0.000732     -0.002108     -0.001487
      5.32141     -0.72712    -11.59386         0.003156     -0.002198      0.000300
      2.06241     -8.47315    -13.28807        -0.000867      0.000456      0.003702
     -2.10611     -9.84268     -1.94501        -0.000188      0.000531      0.000061
      1.95784     -8.38667     -6.37709         0.000872     -0.001602      0.000661
      4.27602     -6.57667    -10.84567        -0.000410     -0.000646     -0.001279
      1.74191     -5.27774     -1.50697         0.000886     -0.000820      0.000521
      4.20081     -6.80003     -3.86199        -0.001944     -0.000089      0.000311
      1.79158     -2.40784     -3.52955         0.002124     -0.001400      0.000556
     -1.04797     -3.86697     -2.59690         0.000809      0.001383      0.001441
      1.21074     -5.64793    -11.58150        -0.000214      0.000296      0.001464
      4.85961     -3.66244     -9.35665         0.001320     -0.000055     -0.000875
      2.15186     -5.42828     -8.41985         0.001549     -0.000380      0.000300
      0.91420     -5.32817     -4.74775        -0.002002     -0.001533     -0.001725
      3.04279     -4.61815    -10.37199        -0.000165      0.000281     -0.000862
     -0.06521     -2.91740     -4.80644        -0.000386      0.000612     -0.000522
     -0.08102     -6.24845     -2.63069         0.002934     -0.000044     -0.000679
      3.08074    -10.52635      0.00525        -0.000012      0.000778     -0.000206
      0.01793     -9.15904     -7.31097         0.000808     -0.000692     -0.000778
      0.02479     -4.09922    -13.16470         0.000157      0.000632     -0.000692
      3.15449     -8.82591    -10.46192        -0.000219     -0.000387     -0.000905
      2.93475     -0.40575    -10.59443         0.002301      0.001756      0.003314
 -----------------------------------------------------------------------------------
    total drift:                                0.000952      0.000166      0.000147
```

The levels, in eV, are:

```
on the mesh  k = 0.0000 0.5000 0.5000  highest filled 1.7267  lowest empty 3.3158
on the mesh  k = 0.3333 0.5000 0.0000  highest filled 1.6890  lowest empty 3.2970
at an edge   k = 0.0000 0.5000 0.5000  highest filled 1.7264  lowest empty 3.3159
at an edge   k = 0.0000 0.5000 0.0000  highest filled 1.7224  lowest empty 3.3115
```

The gap is 3.2970 − 1.7267 = 1.5703 eV.

At a misfit of +2.0% the points were:

```
point 1
DAV:  12    -0.397224765847E+03   -0.34757E-06   -0.16264E-06  1920   0.103E-02
   1 F= -.39722477E+03 E0= -.39722477E+03  d E =-.178406E-28
  in kB      -5.39394    -4.68123    -0.44016    -0.10194    -0.03912     0.20046
  largest force 23.2 meV/Å
point 2
DAV:  13    -0.397232782396E+03    0.32503E-06   -0.48817E-06  2000   0.100E-02
   1 F= -.39723278E+03 E0= -.39723278E+03  d E =-.116091E-36
  in kB      -6.42622    -5.72519    -1.40508    -0.12376     0.06300     0.05900
  largest force 20.6 meV/Å
point 3
DAV:   8    -0.397233701274E+03   -0.78738E-06   -0.10460E-05  2976   0.139E-02
   1 F= -.39723370E+03 E0= -.39723370E+03  d E =-.231134E-36
  in kB      -5.97783    -5.50619    -1.08512    -0.12124    -0.05219     0.23286
  largest force 45.9 meV/Å
point 4
DAV:  14    -0.397211697496E+03    0.32641E-06   -0.11924E-06  1728   0.812E-03
   1 F= -.39721170E+03 E0= -.39721170E+03  d E =-.106284E-32
  in kB      -4.54485    -5.00472    -2.21790    -0.41653     0.38072     0.19602
  largest force 116.2 meV/Å
point 5
DAV:  12    -0.397232553350E+03   -0.10580E-05   -0.38105E-06  2112   0.837E-03
   1 F= -.39723255E+03 E0= -.39723255E+03  d E =-.772856E-36
  in kB      -5.79213    -5.45414    -1.66882    -0.15413     0.19406     0.03614
  largest force 23.2 meV/Å
point 6
DAV:   8    -0.397233398827E+03   -0.10394E-05   -0.63091E-06  2424   0.985E-03
   1 F= -.39723340E+03 E0= -.39723340E+03  d E =-.240181E-36
  in kB      -6.02177    -5.60443    -1.85246    -0.16687     0.26477    -0.03504
  largest force 18.1 meV/Å
point 7
DAV:  11    -0.397232736896E+03    0.22415E-06   -0.12150E-05  2960   0.128E-02
   1 F= -.39723274E+03 E0= -.39723274E+03  d E =-.162476E-36
  in kB      -6.22396    -5.53679    -0.96084    -0.10413    -0.06404     0.16149
  largest force 28.6 meV/Å
point 8
DAV:  10    -0.397233694382E+03   -0.15426E-05   -0.31104E-06  1768   0.104E-02
   1 F= -.39723369E+03 E0= -.39723369E+03  d E =-.275236E-36
  in kB      -6.04397    -5.53704    -1.37300    -0.11759     0.10392     0.05132
  largest force 3.9 meV/Å
```

The last point's cell, positions and forces are:

```
  volume of cell :      938.68
      direct lattice vectors                 reciprocal lattice vectors
     6.398458543  0.005099075  0.010580011     0.156322543 -0.043747654 -0.000022579
    -3.087604246-11.032830569 -0.075096008     0.000070681 -0.090664824  0.000950892
    -0.040969949 -0.139532066-13.300931889     0.000123945  0.000477088 -0.075188089

 POSITION                                       TOTAL-FORCE (eV/Angst)
 -----------------------------------------------------------------------------------
      0.75933     -8.95140     -9.49024         0.001344     -0.001147      0.000004
      5.28694     -1.13571     -4.27578         0.001123     -0.000788     -0.000802
     -0.87580    -10.40970     -5.25823         0.000006      0.000293      0.001197
      4.10803     -0.71757     -7.66238         0.001265      0.001360      0.001317
      4.36861     -0.83821     -0.92150         0.001048      0.001524     -0.001868
     -1.31560    -10.22484    -12.13790        -0.001316      0.001438     -0.000106
      0.93196     -2.71884     -6.65847         0.002098     -0.002031      0.000219
      4.43823     -4.08270     -5.65689         0.000444     -0.001338     -0.000218
      3.88504     -4.09991    -12.31199        -0.001241      0.001148     -0.001435
      1.87794     -2.91521     -9.97054        -0.000926     -0.000307     -0.000316
     -1.94337    -10.59872     -8.40974         0.002751     -0.001512     -0.000800
     -1.06079     -7.61003     -7.14770        -0.000083     -0.001034     -0.001186
     -1.14551     -6.93073     -0.60029         0.000047      0.001186      0.000378
      0.95968     -8.46753     -2.95151        -0.000245     -0.000191      0.001262
      1.10108     -1.98423     -0.13229        -0.000898      0.001373      0.000600
      5.49614     -0.91346    -11.07286        -0.000891      0.002245      0.000585
      2.09271     -9.06908    -12.85992         0.001867      0.000407     -0.001297
     -2.30843    -10.25191     -2.01652         0.002102     -0.000298     -0.000243
      1.98837     -8.87254     -6.30308        -0.000607      0.000894      0.001916
      4.37381     -6.90911    -10.55043        -0.001993      0.000400     -0.000203
      1.71849     -5.53143     -1.49029         0.000592     -0.001591      0.000455
      4.40050     -7.03069     -3.78787         0.000537     -0.001327     -0.000675
      1.78114     -2.64598     -3.44194         0.000316     -0.001314      0.001283
     -1.07290     -4.10260     -2.49902         0.001232     -0.000497      0.000970
      1.28450     -5.92138    -11.27433        -0.000426      0.000676      0.000538
      5.01162     -3.94151     -9.15164        -0.003082      0.001517      0.000193
      2.32204     -5.71481     -8.12935        -0.002849      0.000047     -0.000574
      0.85383     -5.55013     -4.70759         0.001073     -0.001440      0.000924
      3.16594     -4.91562    -10.10860         0.003420     -0.001472      0.000981
     -0.10250     -3.11672     -4.69518        -0.002507      0.002274     -0.000375
     -0.10991     -6.51360     -2.59031        -0.000656      0.001622     -0.000172
      3.11635    -11.11516    -13.34119        -0.000519     -0.000545      0.000476
      0.03266     -9.63827     -7.21603        -0.001078     -0.001391     -0.000819
     -0.01889     -4.32008    -12.73880        -0.002174     -0.000484     -0.002925
      3.22809     -9.17635    -10.13765        -0.000300      0.000013     -0.001155
      3.03212     -0.61565    -10.27787         0.000523      0.000290      0.001869
 -----------------------------------------------------------------------------------
    total drift:                                0.001365      0.000555     -0.000702
```

The levels, in eV, are:

```
on the mesh  k = 0.0000 0.5000 0.5000  highest filled 1.2638  lowest empty 2.9238
on the mesh  k = 0.0000 0.5000 0.0000  highest filled 1.2633  lowest empty 2.9166
at an edge   k = 0.0000 0.5000 0.5000  highest filled 1.2636  lowest empty 2.9238
at an edge   k = 0.0000 0.5000 0.0000  highest filled 1.2632  lowest empty 2.9165
```

The gap is 2.9165 − 1.2638 = 1.6527 eV.

The stress that the unstrained cell keeps does work on any strain, which would favour one sign. So the strain energy is the energy less V₀ σ₀:ε, where ε is the whole strain of the relaxed cell. Together, the points are:

| misfit (%) | energy (meV/atom) | strain energy (meV/atom) | from the elastic tensor (meV/atom) | mean tension in the plane (GPa) | strain along the normal (%) | space group | gap (eV) |
| --- | --- | --- | --- | --- | --- | --- | --- |
| -2.0 | 1.64 | 1.64 | 1.56 | -0.529 | 1.85 | P1 | 1.570 |
| 0.0 | 0.00 | 0.00 | 0.00 | 0.000 | 0.00 | P1 | 1.629 |
| 2.0 | 1.43 | 1.43 | 1.56 | 0.421 | -1.54 | P1 | 1.653 |

The elastic tensor gives this plane a biaxial modulus M of 24.6 GPa, an energy of M e² per volume, and a strain along the normal of -0.82 e. The strain energies depart from that as the response stops being linear.

A strain can split a band edge or change which band it is, so the gap's slope is given for each side, from the unstrained point and the nearest other. For each 1% by which the misfit rises it is +29 meV when squeezed and +12 meV when stretched.

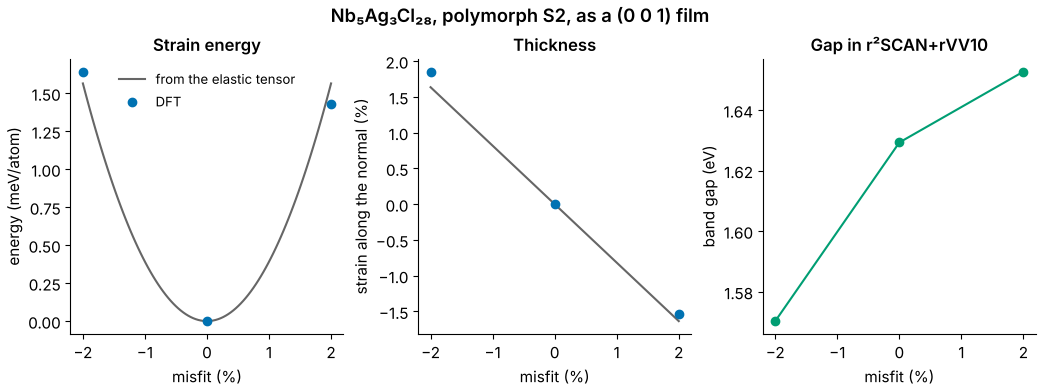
The strain energy of polymorph S2 when its (0 0 1) plane is stretched or squeezed equally in all directions (left), and its strain along the normal (middle) and its gap in DFT (right). The grey lines are what the elastic tensor predicts.

### How far to trust it

The error bars are those of the fits, and leave out the functional's error and the effect of temperature. These runs follow this polymorph alone, in its own cell and symmetry, so they would miss most transitions. These gaps are those of r²SCAN+rVV10, which are usually too small, so their changes mean more than their sizes.
